# The statistical mechanics of TiMn2Se4O2

The nominal charges in TiMn2Se4O2 are Ti +4, Mn +4, Se -2 and O -2. This works out the orderings within each of its polymorphs, which polymorph is lowest at each temperature, and whether it would split into other compounds. These energies come from a learned interatomic potential, not from DFT, and are for static structures at zero pressure. Heights are in meV per atom above the lowest state that the search found. A structure is given by its space group, its conventional cell in Å and degrees, and one atom of each site, with its Wyckoff position and fractional coordinates. Wave vectors and meshes refer to the primitive cell that was calculated, which isn't always the one printed. An atom's neighbours are those within 1.2 times the distance of its nearest, with each distance scaled by the two atoms' covalent radii, and any within the sum of those radii.

## Exchanges

The energy in eV to exchange two atoms and relax, from the cheapest to the dearest exchange tried:
In S1, in a cell of 36 atoms: O with Se, 1.78 to 2.88; Ti with Mn, 0.53 to 2.16.
In S2, in a cell of 36 atoms: O with Se, 2.21 to 3.06; Ti with Mn, 0.66 to 1.91.
In S3, in a cell of 54 atoms: O with Se, 1.18 to 2.75; Ti with Mn, 0.61 to 2.79.
In S4, in a cell of 54 atoms: O with Se, 1.66 to 2.68; Ti with Mn, 0.17 to 2.60.
In S7, in a cell of 54 atoms: O with Se, 1.76 to 2.85; Ti with Mn, 0.38 to 2.56.

## Framework F1

Framework F1 was taken from state S1. In its cell of 36 atoms, Ti and Mn share sites, which gives 495 arrangements. With the shared sites taken as alike it has space group P21/c, and 8 symmetry operations map the cell on itself. Symmetry leaves 71 distinct ones, and all were relaxed.

At 300 K, kT = 0.02585 eV. For F1, the 10 largest terms g exp(−ΔE/kT), with ΔE in eV for the cell of 36 atoms above its lowest ordering, and g the number of arrangements that an ordering stands for:
2 × exp(−0.0000/0.02585) = 2
2 × exp(−0.3637/0.02585) = 1.552e-06
4 × exp(−0.4209/0.02585) = 3.392e-07
8 × exp(−0.5280/0.02585) = 1.08e-08
8 × exp(−0.6528/0.02585) = 8.656e-11
8 × exp(−0.8999/0.02585) = 6.112e-15
2 × exp(−1.1849/0.02585) = 2.486e-20
8 × exp(−1.2565/0.02585) = 6.233e-21
8 × exp(−1.6041/0.02585) = 9.028e-27
8 × exp(−1.6611/0.02585) = 9.932e-28
The other 61 orderings add 0.
Z = 2, so F = −kT ln Z = -0.0179 eV for the cell, or -0.50 meV/atom. The mean ΔE is 0.0000 eV, so S = ln Z + ⟨ΔE⟩/kT = 0.693 + 0.000 = 0.693 k for the cell, against ln 495 = 6.205 k for a random arrangement.

At 900 K, kT = 0.07756 eV. For F1, the 10 largest terms g exp(−ΔE/kT), with ΔE in eV for the cell of 36 atoms above its lowest ordering, and g the number of arrangements that an ordering stands for:
2 × exp(−0.0000/0.07756) = 2
2 × exp(−0.3637/0.07756) = 0.01838
4 × exp(−0.4209/0.07756) = 0.01757
8 × exp(−0.5280/0.07756) = 0.008842
8 × exp(−0.6528/0.07756) = 0.001769
8 × exp(−0.8999/0.07756) = 7.313e-05
8 × exp(−1.2565/0.07756) = 7.361e-07
2 × exp(−1.1849/0.07756) = 4.633e-07
8 × exp(−1.6041/0.07756) = 8.329e-09
8 × exp(−1.6611/0.07756) = 3.991e-09
The other 61 orderings add 3.233e-09.
Z = 2.047, so F = −kT ln Z = -0.0555 eV for the cell, or -1.54 meV/atom. The mean ΔE is 0.0098 eV, so S = ln Z + ⟨ΔE⟩/kT = 0.716 + 0.126 = 0.842 k for the cell, against ln 495 = 6.205 k for a random arrangement.

For F1 against temperature: the mean energy and the free energy of the arrangements (meV/atom above the lowest state, without vibrations), their entropy and heat capacity (k per atom), the lowest ordering's share, and the Warren–Cowley parameters of nearest shared sites (Ti-Mn), which are negative where unlike neighbours are commoner than by chance. Where the atoms' sizes differ much, that shell can miss the longer bonds, and since the parameters are normalised by the overall composition they can then pass their usual bounds. An ordering's symmetry copies count as arrangements here. A random arrangement's entropy is 0.172 k per atom.
100 K: E 0.0, F -0.2, S 0.019, C 0.000, lowest 100%, α -1.25
200 K: E 0.0, F -0.3, S 0.019, C 0.000, lowest 100%, α -1.25
300 K: E 0.0, F -0.5, S 0.019, C 0.000, lowest 100%, α -1.25
450 K: E 0.0, F -0.8, S 0.019, C 0.000, lowest 100%, α -1.25
600 K: E 0.0, F -1.0, S 0.020, C 0.003, lowest 100%, α -1.25
750 K: E +0.1, F -1.3, S 0.021, C 0.009, lowest 99%, α -1.24
900 K: E +0.3, F -1.5, S 0.023, C 0.019, lowest 98%, α -1.23
1050 K: E +0.6, F -1.9, S 0.027, C 0.032, lowest 95%, α -1.21
1200 K: E +1.1, F -2.3, S 0.032, C 0.044, lowest 91%, α -1.18
1500 K: E +2.5, F -3.2, S 0.044, C 0.061, lowest 81%, α -1.11
1800 K: E +4.1, F -4.5, S 0.056, C 0.065, lowest 70%, α -1.04

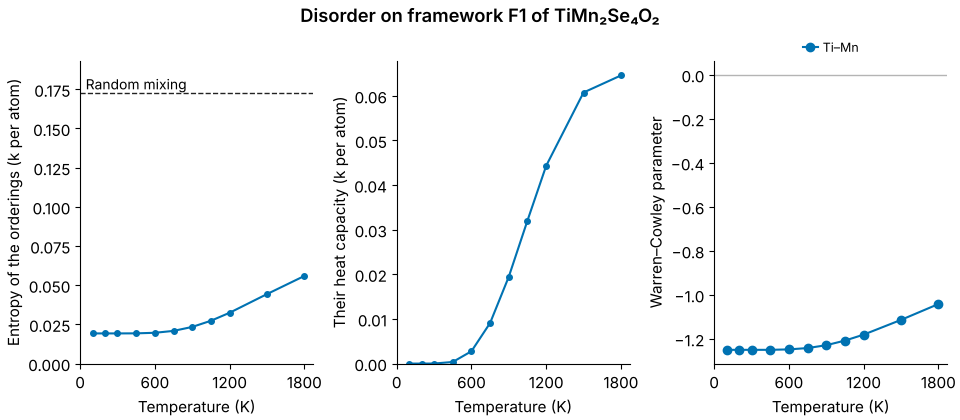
The orderings of framework F1 in equilibrium, without vibrations. Their entropy is 0.019 k per atom at 300 K and 0.023 at 900 K, against 0.172 for random mixing. A negative Warren–Cowley parameter means that unlike neighbours are commoner than by chance.

The lowest ordering of F1:
P21; a 7.131, b 5.183, c 9.429, α 90.0, β 101.3, γ 90.0
Ti 2a 0.914 0.542 0.595
Mn 2a 0.510 0.411 0.387
Mn 2a 0.751 0.535 0.998
Se 2a 0.061 0.335 0.160
Se 2a 0.427 0.711 0.850
Se 2a 0.252 0.706 0.230
Se 2a 0.226 0.355 0.779
O 2a 0.338 0.139 0.457
O 2a 0.071 0.782 0.530
Ti has 5 Se/O at 1.81–2.74 Å (uncounted ones from 2.81); Mn has 4 or 6 Se/O at 2.03–2.75 Å; Se–Se contacts of 2.35–2.37 Å.
Volume 18.99 Å³/atom. Energy 0.0 meV/atom.

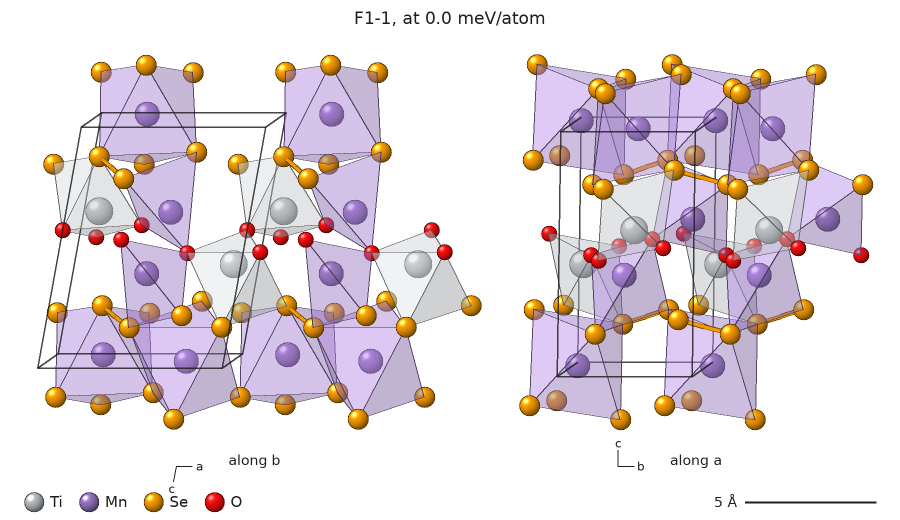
F1-1, at 0.0 meV/atom, seen along b (left) and along a (right), with its conventional cell outlined. Polyhedra are drawn round Ti and Mn.

The special quasirandom structure of F1, relaxed:
P-1; a 8.581, b 8.697, c 10.610, α 68.1, β 67.9, γ 72.9
Ti 2i 0.828 0.250 0.594
Ti 1c 0.000 0.500 0.000
Ti 1a 0.000 0.000 0.000
Mn 2i 0.645 0.268 0.409
Mn 2i 0.231 0.328 0.601
Mn 1d 0.500 0.000 0.000
Mn 1e 0.500 0.500 0.000
Mn 2i 0.739 0.854 0.593
Se 2i 0.002 0.320 0.856
Se 2i 0.757 0.429 0.779
Se 2i 0.827 0.002 0.855
Se 2i 0.678 0.497 0.155
Se 2i 0.440 0.251 0.780
Se 2i 0.082 0.256 0.202
Se 2i 0.505 0.824 0.851
Se 2i 0.246 0.923 0.793
O 2i 0.052 0.246 0.551
O 2i 0.744 0.426 0.466
O 2i 0.774 0.091 0.550
O 2i 0.586 0.773 0.539
Ti has 5 or 6 Se/O at 1.80–2.80 Å; Mn has 5 or 6 Se/O at 1.95–2.91 Å; Se–Se contacts of 2.36–2.38 Å.
Volume 18.60 Å³/atom. Energy +129.8 meV/atom.

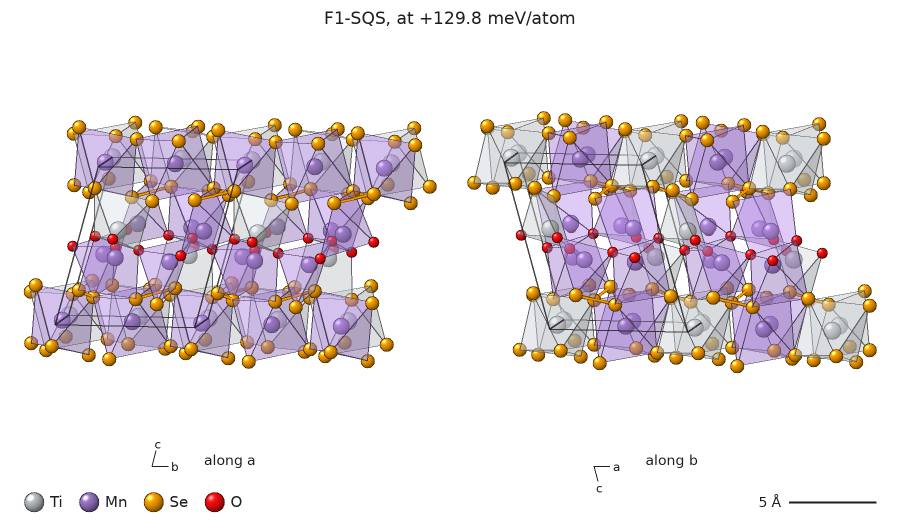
F1-SQS, at +129.8 meV/atom, seen along a (left) and along b (right), with its conventional cell outlined. Polyhedra are drawn round Ti and Mn.

## Framework F2

Framework F2 was taken from state S4. In its cell of 54 atoms, Ti and Mn share sites, which gives 18564 arrangements. With the shared sites taken as alike it has space group P21, and 2 symmetry operations map the cell on itself. 555 distinct ones were relaxed. A lattice cluster expansion proposed most of them, by importance sampling, but every energy is the potential's own.

At 300 K, kT = 0.02585 eV. For F2, the 10 largest terms g exp(−ΔE/kT), with ΔE in eV for the cell of 54 atoms above its lowest ordering, and g the number of arrangements that an ordering stands for:
1 × exp(−0.0000/0.02585) = 1
1 × exp(−0.0013/0.02585) = 0.9511
2 × exp(−0.1679/0.02585) = 0.003025
2 × exp(−0.3464/0.02585) = 3.031e-06
2 × exp(−0.3540/0.02585) = 2.258e-06
2 × exp(−0.3606/0.02585) = 1.75e-06
2 × exp(−0.3680/0.02585) = 1.314e-06
2 × exp(−0.5008/0.02585) = 7.711e-09
2 × exp(−0.5139/0.02585) = 4.651e-09
2 × exp(−0.5347/0.02585) = 2.081e-09
The other 545 orderings add 2.182e-09.
Z = 1.954, so F = −kT ln Z = -0.0173 eV for the cell, or -0.32 meV/atom. The mean ΔE is 0.0009 eV, so S = ln Z + ⟨ΔE⟩/kT = 0.670 + 0.035 = 0.704 k for the cell, against ln 18564 = 9.829 k for a random arrangement.

At 900 K, kT = 0.07756 eV. For F2, the 10 largest terms g exp(−ΔE/kT), with ΔE in eV for the cell of 54 atoms above its lowest ordering, and g the number of arrangements that an ordering stands for:
1 × exp(−0.0000/0.07756) = 1
1 × exp(−0.0013/0.07756) = 0.9834
2 × exp(−0.1679/0.07756) = 0.2296
2 × exp(−0.3464/0.07756) = 0.02297
2 × exp(−0.3540/0.07756) = 0.02082
2 × exp(−0.3606/0.07756) = 0.01913
2 × exp(−0.3680/0.07756) = 0.01739
2 × exp(−0.5008/0.07756) = 0.003136
2 × exp(−0.5139/0.07756) = 0.00265
2 × exp(−0.5347/0.07756) = 0.002027
The other 545 orderings add 0.007872.
Z = 2.309, so F = −kT ln Z = -0.0649 eV for the cell, or -1.20 meV/atom. The mean ΔE is 0.0336 eV, so S = ln Z + ⟨ΔE⟩/kT = 0.837 + 0.433 = 1.269 k for the cell, against ln 18564 = 9.829 k for a random arrangement.

For F2 against temperature: the mean energy and the free energy of the arrangements (meV/atom above the lowest state, without vibrations), their entropy and heat capacity (k per atom), the lowest ordering's share, and the Warren–Cowley parameters of nearest shared sites (Ti-Mn), which are negative where unlike neighbours are commoner than by chance. Where the atoms' sizes differ much, that shell can miss the longer bonds, and since the parameters are normalised by the overall composition they can then pass their usual bounds. An ordering's symmetry copies count as arrangements here. A random arrangement's entropy is 0.182 k per atom.
100 K: E +1.3, F +1.2, S 0.013, C 0.000, lowest 54%, α -0.56
200 K: E +1.3, F +1.1, S 0.013, C 0.000, lowest 52%, α -0.56
300 K: E +1.3, F +1.0, S 0.013, C 0.001, lowest 51%, α -0.56
450 K: E +1.4, F +0.8, S 0.014, C 0.005, lowest 50%, α -0.55
600 K: E +1.5, F +0.6, S 0.016, C 0.011, lowest 48%, α -0.54
750 K: E +1.7, F +0.4, S 0.020, C 0.018, lowest 46%, α -0.53
900 K: E +1.9, F +0.1, S 0.024, C 0.026, lowest 43%, α -0.51
1050 K: E +2.3, F -0.2, S 0.028, C 0.034, lowest 40%, α -0.49
1200 K: E +2.8, F -0.6, S 0.033, C 0.042, lowest 36%, α -0.47
1500 K: E +4.1, F -1.6, S 0.044, C 0.053, lowest 29%, α -0.43
1800 K: E +5.5, F -2.9, S 0.054, C 0.057, lowest 23%, α -0.40; 2.1% rests on samples worth 8 independent ones

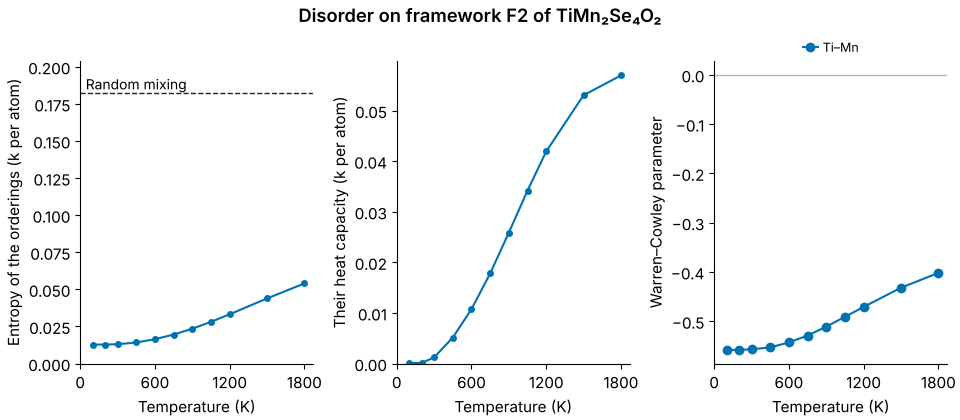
The orderings of framework F2 in equilibrium, without vibrations. Their entropy is 0.013 k per atom at 300 K and 0.024 at 900 K, against 0.182 for random mixing. A negative Warren–Cowley parameter means that unlike neighbours are commoner than by chance.

The lowest ordering of F2:
P21; a 7.014, b 5.173, c 27.314, α 90.0, β 93.6, γ 90.0
Ti 2a 0.384 0.979 0.967
Ti 2a 0.706 0.994 0.305
Ti 2a 0.963 0.494 0.366
Mn 2a 0.056 0.113 0.038
Mn 2a 0.079 0.008 0.831
Mn 2a 0.195 0.982 0.322
Mn 2a 0.419 0.984 0.173
Mn 2a 0.257 0.498 0.497
Mn 2a 0.474 0.481 0.349
Se 2a 0.672 0.194 0.116
Se 2a 0.811 0.811 0.881
Se 2a 0.847 0.824 0.093
Se 2a 0.628 0.168 0.903
Se 2a 0.005 0.186 0.444
Se 2a 0.158 0.793 0.228
Se 2a 0.200 0.828 0.424
Se 2a 0.511 0.290 0.442
Se 2a 0.945 0.145 0.237
Se 2a 0.661 0.681 0.228
Se 2a 0.723 0.644 0.434
Se 2a 0.468 0.320 0.248
O 2a 0.852 0.379 0.015
O 2a 0.568 0.749 0.991
O 2a 0.182 0.366 0.345
O 2a 0.487 0.866 0.327
O 2a 0.752 0.310 0.340
O 2a 0.918 0.810 0.332
Ti has 5 or 6 Se/O at 1.80–2.78 Å (uncounted ones from 2.81); Mn has 4 or 6 Se/O at 2.02–2.93 Å (uncounted ones from 2.89); Se–Se contacts of 2.35–2.39 Å.
Volume 18.32 Å³/atom. Energy +1.3 meV/atom.

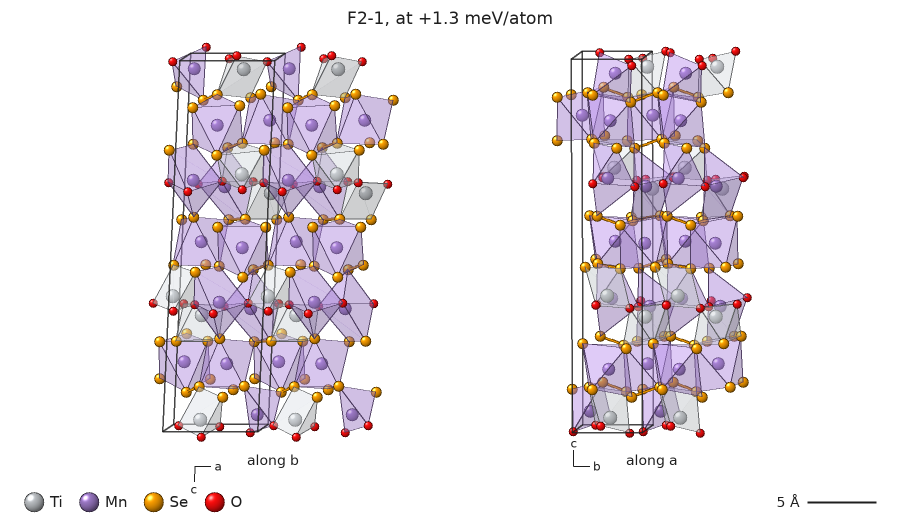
F2-1, at +1.3 meV/atom, seen along b (left) and along a (right), with its conventional cell outlined. Polyhedra are drawn round Ti and Mn.

The special quasirandom structure of F2, relaxed:
P1; a 5.198, b 6.910, c 27.262, α 87.0, β 89.1, γ 89.4
Ti 0.441 0.382 0.031
Ti 0.066 0.934 0.830
Ti 0.453 0.044 0.370
Ti 0.468 0.544 0.355
Ti 0.472 0.765 0.493
Ti 0.941 0.821 0.319
Mn 0.659 0.095 0.970
Mn 0.499 0.074 0.166
Mn 0.953 0.611 0.964
Mn 0.146 0.887 0.034
Mn 0.512 0.717 0.694
Mn 0.474 0.211 0.670
Mn 0.543 0.426 0.830
Mn 0.979 0.237 0.504
Mn 0.003 0.968 0.637
Mn 0.994 0.470 0.662
Mn 0.968 0.558 0.173
Mn 0.981 0.306 0.301
Se 0.749 0.695 0.883
Se 0.298 0.791 0.122
Se 0.379 0.886 0.902
Se 0.868 0.188 0.883
Se 0.654 0.602 0.099
Se 0.170 0.301 0.118
Se 0.203 0.392 0.905
Se 0.823 0.113 0.093
Se 0.651 0.002 0.551
Se 0.355 0.163 0.775
Se 0.328 0.232 0.570
Se 0.778 0.532 0.545
Se 0.717 0.943 0.768
Se 0.237 0.665 0.777
Se 0.153 0.712 0.561
Se 0.908 0.441 0.762
Se 0.654 0.325 0.227
Se 0.285 0.478 0.447
Se 0.324 0.547 0.247
Se 0.779 0.834 0.229
Se 0.663 0.298 0.425
Se 0.184 0.990 0.447
Se 0.151 0.021 0.243
Se 0.746 0.767 0.413
O 0.863 0.857 0.986
O 0.346 0.137 0.016
O 0.224 0.582 0.013
O 0.711 0.393 0.989
O 0.827 0.215 0.656
O 0.377 0.471 0.675
O 0.826 0.726 0.661
O 0.354 0.957 0.669
O 0.792 0.564 0.324
O 0.283 0.798 0.345
O 0.311 0.282 0.346
O 0.774 0.051 0.331
Ti has 5 or 6 Se/O at 1.80–2.77 Å; Mn has 4 to 6 Se/O at 1.86–3.01 Å (uncounted ones from 2.84); Se–Se contacts of 2.35–2.42 Å.
Volume 18.11 Å³/atom. Energy +146.7 meV/atom.

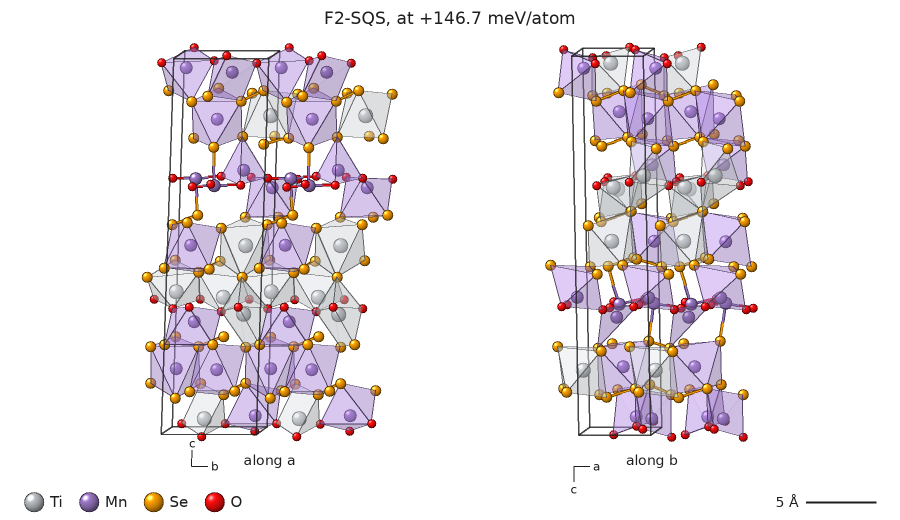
F2-SQS, at +146.7 meV/atom, seen along a (left) and along b (right), with its conventional cell outlined. Polyhedra are drawn round Ti and Mn where four to nine neighbours enclose it.

## Framework F3

Framework F3 was taken from state S7. In its cell of 54 atoms, Ti and Mn share sites, which gives 18564 arrangements. With the shared sites taken as alike it has space group P1, and 1 symmetry operations map the cell on itself. 643 distinct ones were relaxed. A lattice cluster expansion proposed most of them, by importance sampling, but every energy is the potential's own. In 17 the atoms left the framework as they relaxed.

At 300 K, kT = 0.02585 eV. For F3, the 10 largest terms g exp(−ΔE/kT), with ΔE in eV for the cell of 54 atoms above its lowest ordering, and g the number of arrangements that an ordering stands for:
1 × exp(−0.0000/0.02585) = 1
1 × exp(−0.0840/0.02585) = 0.03877
1 × exp(−0.1433/0.02585) = 0.003912
1 × exp(−0.3493/0.02585) = 1.357e-06
1 × exp(−0.3606/0.02585) = 8.75e-07
1 × exp(−0.3680/0.02585) = 6.586e-07
1 × exp(−0.3826/0.02585) = 3.739e-07
1 × exp(−0.4132/0.02585) = 1.146e-07
1 × exp(−0.4272/0.02585) = 6.646e-08
1 × exp(−0.4372/0.02585) = 4.525e-08
The other 633 orderings add 8.238e-08.
Z = 1.043, so F = −kT ln Z = -0.0011 eV for the cell, or -0.02 meV/atom. The mean ΔE is 0.0037 eV, so S = ln Z + ⟨ΔE⟩/kT = 0.042 + 0.142 = 0.183 k for the cell, against ln 18564 = 9.829 k for a random arrangement.

At 900 K, kT = 0.07756 eV. For F3, the 10 largest terms g exp(−ΔE/kT), with ΔE in eV for the cell of 54 atoms above its lowest ordering, and g the number of arrangements that an ordering stands for:
1 × exp(−0.0000/0.07756) = 1
1 × exp(−0.0840/0.07756) = 0.3384
1 × exp(−0.1433/0.07756) = 0.1576
1 × exp(−0.3493/0.07756) = 0.01107
1 × exp(−0.3606/0.07756) = 0.009564
1 × exp(−0.3680/0.07756) = 0.0087
1 × exp(−0.3826/0.07756) = 0.007204
1 × exp(−0.4132/0.07756) = 0.004858
1 × exp(−0.4272/0.07756) = 0.004051
1 × exp(−0.4372/0.07756) = 0.003564
The other 633 orderings add 0.01942.
Z = 1.564, so F = −kT ln Z = -0.0347 eV for the cell, or -0.64 meV/atom. The mean ΔE is 0.0510 eV, so S = ln Z + ⟨ΔE⟩/kT = 0.448 + 0.657 = 1.105 k for the cell, against ln 18564 = 9.829 k for a random arrangement.

For F3 against temperature: the mean energy and the free energy of the arrangements (meV/atom above the lowest state, without vibrations), their entropy and heat capacity (k per atom), the lowest ordering's share, and the Warren–Cowley parameters of nearest shared sites (Ti-Mn), which are negative where unlike neighbours are commoner than by chance. Where the atoms' sizes differ much, that shell can miss the longer bonds, and since the parameters are normalised by the overall composition they can then pass their usual bounds. An ordering's symmetry copies count as arrangements here. A random arrangement's entropy is 0.182 k per atom.
100 K: E +4.8, F +4.8, S 0.000, C 0.000, lowest 100%, α -0.50
200 K: E +4.8, F +4.8, S 0.001, C 0.004, lowest 99%, α -0.50
300 K: E +4.9, F +4.8, S 0.003, C 0.009, lowest 96%, α -0.50
450 K: E +5.0, F +4.7, S 0.008, C 0.013, lowest 88%, α -0.50
600 K: E +5.2, F +4.6, S 0.012, C 0.016, lowest 79%, α -0.50
750 K: E +5.4, F +4.4, S 0.016, C 0.021, lowest 71%, α -0.50
900 K: E +5.7, F +4.2, S 0.020, C 0.028, lowest 64%, α -0.50
1050 K: E +6.2, F +3.9, S 0.025, C 0.036, lowest 57%, α -0.50
1200 K: E +6.7, F +3.5, S 0.031, C 0.044, lowest 51%, α -0.50
1500 K: E +8.0, F +2.6, S 0.042, C 0.056, lowest 39%, α -0.50; 1.5% rests on samples worth 13 independent ones
1800 K: E +9.5, F +1.3, S 0.053, C 0.060, lowest 30%, α -0.50; 3.7% rests on samples worth 17 independent ones

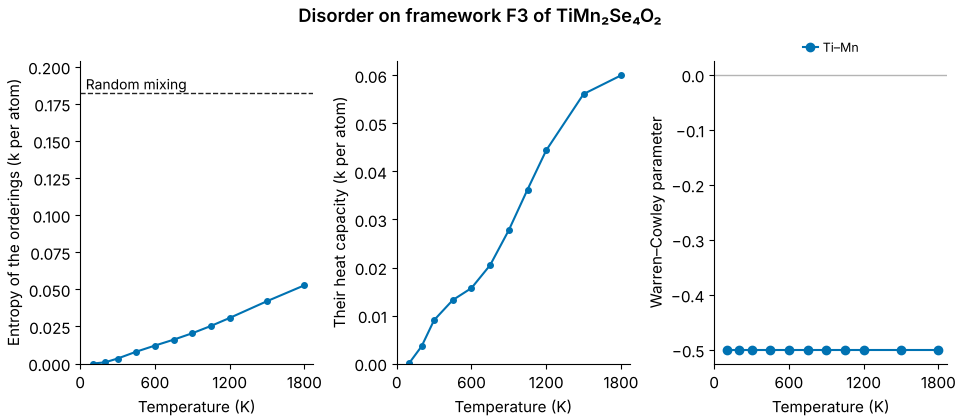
The orderings of framework F3 in equilibrium, without vibrations. Their entropy is 0.003 k per atom at 300 K and 0.020 at 900 K, against 0.182 for random mixing. A negative Warren–Cowley parameter means that unlike neighbours are commoner than by chance.

The lowest ordering of F3:
P1; a 5.178, b 6.964, c 27.055, α 93.5, β 90.1, γ 90.3
Ti 0.498 0.458 0.863
Ti 0.996 0.201 0.801
Ti 0.501 0.098 0.524
Ti 0.003 0.849 0.466
Ti 0.503 0.785 0.196
Ti 0.001 0.529 0.133
Mn 0.509 0.969 0.846
Mn 0.496 0.751 0.996
Mn 0.993 0.920 0.669
Mn 0.010 0.691 0.818
Mn 0.494 0.612 0.526
Mn 0.489 0.443 0.662
Mn 0.999 0.564 0.334
Mn 0.006 0.348 0.483
Mn 0.513 0.296 0.179
Mn 0.498 0.078 0.329
Mn 0.996 0.237 0.001
Mn 0.014 0.017 0.150
Se 0.305 0.166 0.723
Se 0.704 0.005 0.940
Se 0.660 0.964 0.742
Se 0.199 0.660 0.725
Se 0.350 0.217 0.931
Se 0.807 0.499 0.941
Se 0.852 0.437 0.730
Se 0.167 0.697 0.921
Se 0.318 0.812 0.389
Se 0.806 0.636 0.605
Se 0.677 0.614 0.408
Se 0.208 0.310 0.390
Se 0.347 0.911 0.600
Se 0.704 0.134 0.611
Se 0.856 0.092 0.397
Se 0.141 0.404 0.592
Se 0.309 0.488 0.055
Se 0.707 0.331 0.273
Se 0.667 0.291 0.075
Se 0.207 0.983 0.056
Se 0.353 0.544 0.264
Se 0.811 0.827 0.274
Se 0.852 0.769 0.065
Se 0.171 0.024 0.254
O 0.125 0.984 0.823
O 0.627 0.677 0.841
O 0.678 0.247 0.835
O 0.178 0.414 0.828
O 0.137 0.639 0.490
O 0.626 0.328 0.507
O 0.172 0.071 0.494
O 0.679 0.889 0.500
O 0.129 0.310 0.155
O 0.631 0.005 0.174
O 0.684 0.574 0.168
O 0.184 0.741 0.161
Ti has 5 or 6 Se/O at 1.79–2.76 Å (uncounted ones from 2.81); Mn has 6 Se/O at 2.08–3.04 Å; Se–Se contacts of 2.38–2.41 Å.
Volume 18.03 Å³/atom. Energy +4.8 meV/atom.

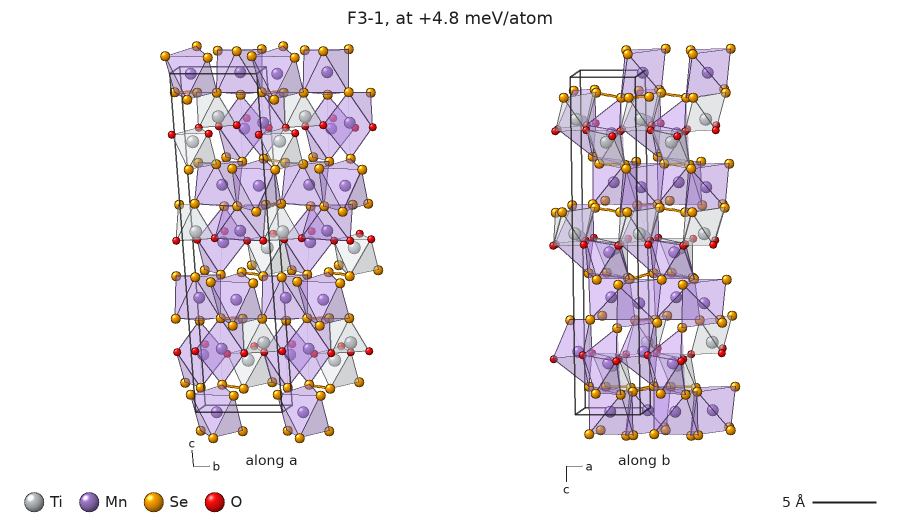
F3-1, at +4.8 meV/atom, seen along a (left) and along b (right), with its conventional cell outlined. Polyhedra are drawn round Ti and Mn.

The special quasirandom structure of F3, relaxed:
P1; a 5.203, b 6.877, c 27.161, α 93.3, β 91.1, γ 90.1
Ti 0.521 0.443 0.864
Ti 0.521 0.744 0.000
Ti 0.017 0.665 0.808
Ti 0.472 0.118 0.531
Ti 0.466 0.622 0.523
Ti 0.499 0.402 0.657
Mn 0.528 0.947 0.844
Mn 0.997 0.932 0.671
Mn 0.013 0.180 0.798
Mn 0.980 0.582 0.333
Mn 0.966 0.858 0.464
Mn 0.978 0.351 0.480
Mn 0.521 0.780 0.197
Mn 0.558 0.286 0.174
Mn 0.465 0.086 0.329
Mn 0.013 0.233 0.000
Mn 0.034 0.529 0.139
Mn 0.037 0.027 0.162
Se 0.330 0.167 0.721
Se 0.691 0.989 0.939
Se 0.657 0.938 0.740
Se 0.219 0.647 0.718
Se 0.335 0.202 0.925
Se 0.817 0.502 0.944
Se 0.840 0.457 0.730
Se 0.188 0.696 0.927
Se 0.298 0.825 0.388
Se 0.698 0.688 0.614
Se 0.643 0.611 0.404
Se 0.181 0.323 0.389
Se 0.316 0.869 0.596
Se 0.776 0.176 0.616
Se 0.815 0.119 0.400
Se 0.202 0.400 0.588
Se 0.343 0.478 0.050
Se 0.663 0.348 0.274
Se 0.665 0.246 0.067
Se 0.240 0.975 0.052
Se 0.311 0.564 0.263
Se 0.777 0.846 0.278
Se 0.867 0.763 0.063
Se 0.105 0.072 0.264
O 0.151 0.906 0.819
O 0.696 0.662 0.839
O 0.679 0.236 0.837
O 0.202 0.451 0.826
O 0.164 0.620 0.492
O 0.619 0.366 0.512
O 0.171 0.099 0.500
O 0.629 0.878 0.510
O 0.208 0.281 0.156
O 0.654 0.022 0.175
O 0.682 0.538 0.169
O 0.211 0.774 0.162
Ti has 5 or 6 Se/O at 1.77–2.78 Å (uncounted ones from 2.81); Mn has 4 to 6 Se/O at 1.85–3.14 Å (uncounted ones from 2.98); Se–Se contacts of 2.36–2.45 Å.
Volume 17.96 Å³/atom. Energy +123.1 meV/atom.

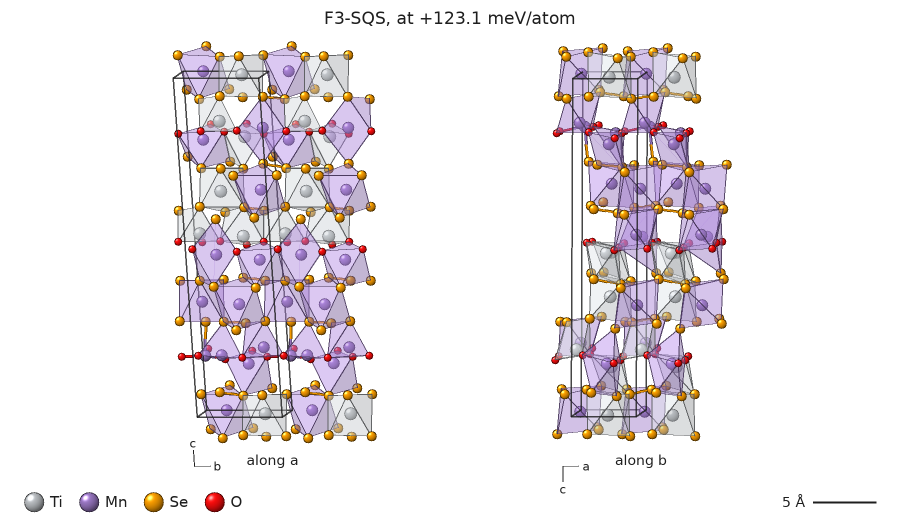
F3-SQS, at +123.1 meV/atom, seen along a (left) and along b (right), with its conventional cell outlined. Polyhedra are drawn round Ti and Mn where four to nine neighbours enclose it.

## Competing phases

208 phases of these elements were relaxed in the same potential. They are known or predicted structures, some with an element swapped. The lowest mixture of them with the composition TiMn2Se4O2, by shares of the atoms, with formation energies in eV per atom:
0.4444 of MnSe (Fm-3m), -0.9490
0.3333 of TiO2 (Pbcn), -3.2262
0.2222 of Se (P3221), 0.0000
The mixture's formation energy is -1.4971 and that of the lowest state of TiMn2Se4O2 is -1.3794 eV per atom, so the crystal lies 117.7 meV/atom above the mixture at 0 K, without zero-point energy. At 0 K in this potential, TiMn2Se4O2 is unstable against decomposition into MnSe, TiO2 and Se. A competing phase that the list lacks would raise that height.

Other phases, with the space group that each started in, its formation energy in eV per atom and its height in meV per atom above that mixture's plane, which isn't unique, as the mixture has fewer phases than elements:
TiSe5 (Cmcm) -0.626, 0
TiO2 (Pbca) -3.225, +1
TiO2 (I41/amd) -3.224, +2
TiO2 (C2/m) -3.219, +8
TiSe3 (P21/m) -0.931, +8
MnSe (P63mc) -0.941, +8
MnSe (P63/mmc) -0.938, +11
MnSe (F-43m) -0.937, +12
Se (P21/c) 0.020, +20
Ti2Se9 (P-1) -0.661, +21
MnSe2 (P-3m1) -0.605, +27
Ti9O17 (P-1) -3.200, +36
TiSe2 (P-3m1) -1.215, +36
Ti8O15 (P-1) -3.197, +41
Ti7O13 (P-1) -3.194, +46
Ti2MnSe6 (C2/m) -0.998, +47
TiMn2Se6 (C2/m) -0.790, +49
Mn3Se4 (C2/m) -0.764, +50
Mn2Se3 (C2/m) -0.708, +51
Mn5Se8 (C2/m) -0.676, +54
Ti6O11 (P-1) -3.187, +54
Mn2Se3 (P-1) -0.702, +57
Mn3Se4 (Fd-3m) -0.754, +59
Mn2Se3 (R-3) -0.699, +60
Mn2Se3 (P-31c) -0.699, +60
MnSe2 (R-3m) -0.572, +60
Ti5O9 (P-1) -3.178, +67
Ti6O11 (C2/m) -3.170, +72
Ti5MnSe10 (P-1) -1.218, +73
Ti13Se24 (P-1) -1.245, +74
Ti4MnSe8 (C2/m) -1.222, +80
Ti2MnO5 (Cmcm) -2.948, +80
TiMn2Se4 (C2/m) -0.998, +80
TiSe2 (C2/m) -1.171, +80
Ti4O7 (P-1) -3.162, +88
TiMnO3 (R-3) -2.816, +92
Ti2MnO5 (C2/c) -2.934, +94
Ti3MnSe6 (R-3) -1.216, +100
Ti3Mn2O8 (C2/m) -2.877, +104
MnSe2 (C2/m) -0.525, +108
Ti7Se12 (P-1) -1.265, +118
Ti3O5 (C2/m) -3.138, +121
TiSe2 (C2/m) -1.129, +122
TiMnO3 (R3c) -2.784, +124
Ti3O5 (C2/c) -3.135, +124
Ti3Se5 (P-1) -1.276, +131
Ti3O5 (C2/m) -3.123, +136
TiMnO3 (Pnma) -2.768, +140
Ti13O22 (Cmce) -3.114, +142
Ti2MnSe4 (C2/m) -1.200, +144
Ti5Se8 (C2/m) -1.299, +145
Ti3O5 (Cmcm) -3.114, +146
Ti11O18 (P1) -3.108, +154
Ti5O8 (P1) -3.105, +162
Ti4O7 (P-1) -3.086, +164
Ti19O30 (P1) -3.100, +169
Ti2O3 (Pnma) -3.106, +173
Ti8O13 (R-3) -3.089, +174
Ti2O3 (R-3c) -3.094, +185
TiMn2O4 (P4322) -2.583, +188
Ti2Se3 (P-31c) -1.308, +194
Ti2Se3 (R-3) -1.308, +194
Ti2Se3 (Cc) -1.306, +195
Ti2Se3 (P21/m) -1.305, +196
Ti2O3 (Immm) -3.080, +199
TiMn2O4 (C2/c) -2.567, +204
TiMn2O4 (Fd-3m) -2.558, +213
Ti2O3 (P21/m) -3.035, +244
Ti2MnO4 (Fd-3m) -2.791, +245
Ti3Se4 (P63/m) -1.316, +293
Ti3Se4 (C2/m) -1.311, +298
Ti3O4 (I4/mmm) -2.955, +347
Ti10O13 (C2/m) -2.934, +372
TiMn2O5 (Cmc21) -2.408, +387
TiMn2O5 (Cmcm) -2.404, +391
TiMn2O5 (C2/c) -2.390, +405
MnO (Fm-3m) -2.009, +421
MnO (Pmmn) -2.009, +421
Ti4O5 (I4/m) -2.890, +424
TiMnO4 (P21/c) -2.489, +428
Mn3O4 (I41/amd) -2.063, +443
Mn3O4 (I41/a) -2.055, +451
Mn17O18 (P-1) -1.986, +459
Mn10O11 (P-1) -1.990, +465
Mn3O4 (C2/m) -2.041, +466
Mn9O10 (P-1) -1.992, +467
MnO (P63mc) -1.961, +469
TiMnO4 (I-4m2) -2.443, +474
MnO (I-4m2) -1.950, +481
Mn10O11 (P-1) -1.972, +484
Mn3O4 (Pbcm) -2.018, +488
Ti6O7 (C2/m) -2.832, +496
MnSeO (Pnma) -1.114, +506
Mn2O3 (Pbca) -2.009, +528
Mn2O3 (Ia-3) -2.004, +532
Mn2O3 (C2/c) -1.968, +569
TiMn2O6 (P-31m) -2.244, +570
TiSe (P-6m2) -1.281, +596
Mn5O8 (C2/m) -1.956, +597
TiSe (Pnma) -1.262, +615
Mn2O3 (R-3c) -1.921, +616
TiO (P-62m) -2.731, +627
TiSe (P63/mmc) -1.227, +650
TiMn3O8 (P63mc) -2.097, +665
Mn3O5 (P-1) -1.897, +666
Mn3O5 (C2/c) -1.896, +667
TiO (C2/m) -2.688, +670
MnSe2O (I4/mmm) -0.541, +674
Mn5O8 (F-43m) -1.869, +684
Mn5O8 (R-3m) -1.867, +686
MnSeO3 (Pnma) -1.465, +692
MnSeO3 (P21/c) -1.463, +694
TiO (P-6m2) -2.659, +699
Mn4O7 (P-1) -1.874, +701
Mn7O12 (Im-3) -1.865, +706
Mn5O9 (P-1) -1.842, +740
Mn6O11 (P-1) -1.835, +752
TiSe2O6 (P21/c) -1.636, +756
Mn7O13 (P-1) -1.826, +764
Mn3Se3O10 (C2/m) -1.435, +773
TiMn5O12 (C2/m) -1.937, +774
Mn6O11 (P63/mmc) -1.785, +802
MnO2 (P42/mnm) -1.793, +815
MnO2 (Pnnm) -1.793, +815
Mn15O28 (P-1) -1.775, +816
Mn2Se3O8 (C2/c) -1.296, +819
MnO2 (C2/m) -1.786, +822
MnO2 (Pnma) -1.781, +826
MnSe2O5 (Pbcn) -1.229, +859
MnSe2O5 (C2/c) -1.227, +862
TiSeO5 (C2/c) -1.754, +898
TiSeO5 (Pnma) -1.717, +935
Ti5Se4 (I4/m) -1.145, +941
MnSeO4 (Cmcm) -1.315, +976
MnSeO4 (Pnma) -1.314, +977
MnSe2O6 (P21/c) -1.162, +1024
MnSe3O8 (P21/c) -1.025, +1108
SeO2 (P42/mbc) -0.757, +1218
SeO2 (Pbam) -0.757, +1218
SeO2 (Pmc21) -0.752, +1223
SeO2 (Pmc21) -0.751, +1224
Ti3O2 (R-3c) -2.191, +1246
MnSeO5 (C2/c) -1.024, +1363
Mn8O21 (P-1) -1.143, +1526
Se2O5 (P21/c) -0.585, +1531
Ti2O (P-3m1) -1.935, +1555
Ti2O (Pnnm) -1.930, +1560
Ti2O (Pbcn) -1.925, +1565
Ti2Se (Pnnm) -0.906, +1596
Ti2O (P312) -1.894, +1596
Ti2Se (Pnma) -0.900, +1602
MnO3 (Imma) -0.939, +1758
Ti5O2 (C2/c) -1.660, +1868
Mn2O7 (P21/c) -0.839, +1887
Mn (I-43m) 0.000, +1898
Ti3Mn3O (Fd-3m) -0.942, +1904
Mn (P4132) 0.033, +1930
Mn (Fm-3m) 0.045, +1943
Ti8Se3 (C2/m) -0.745, +1986
Ti11Se4 (C2/m) -0.727, +2026
Ti45Se16 (C2/m) -0.715, +2055
Ti3O (P-31c) -1.492, +2064
Ti3O (P312) -1.488, +2068
TiMn12 (I4/mmm) 0.031, +2072
Ti3O (R32) -1.476, +2080
Ti3O (R-3c) -1.473, +2083
Ti5Mn24 (I-43m) -0.105, +2113
Ti6MnSe2 (P-62m) -0.596, +2117
Ti3Se (P42/n) -0.682, +2133
Ti3Se (Cmcm) -0.678, +2137
TiMn2 (P63/mmc) -0.193, +2324
TiMn2 (P63/mmc) -0.185, +2332
TiMn2 (Fd-3m) -0.176, +2340
TiMn3 (Pm-3m) 0.040, +2402
TiMn3 (P63/mmc) 0.042, +2404
Ti4O (R-3) -1.191, +2405
TiMn3 (P63/mmc) 0.050, +2411
Ti5Mn7 (P-3m1) -0.157, +2514
Ti3Mn4 (R-3) -0.140, +2553
Ti9Se2 (Pbam) -0.482, +2589
Ti5O (C2/c) -0.995, +2627
TiMn (Pm-3m) -0.152, +2674
Ti6O (P-31c) -0.873, +2768
Ti6O (P-31m) -0.865, +2775
Ti5Mn4 (P-3m1) -0.135, +2794
Ti3Mn2 (P4/mmm) -0.100, +2911
O2 (C2/m) 0.000, +2962
O2 (C2/m) 0.000, +2963
O2 (P41212) 0.003, +2965
Ti5Mn3 (P4/mmm) -0.091, +2967
Ti2Mn (Cmcm) -0.096, +3039
Ti2Mn (Fd-3m) -0.059, +3076
Ti2Mn (P-3m1) -0.030, +3105
Ti3Mn (Immm) -0.075, +3215
Ti7Mn2 (C2/m) -0.057, +3284
Ti4Mn (I4/m) -0.042, +3341
Ti5Mn (P4/mmm) 0.006, +3450
Ti (P63/mmc) 0.000, +3754
Ti (P6/mmm) 0.010, +3764
Ti (Fm-3m) 0.069, +3822

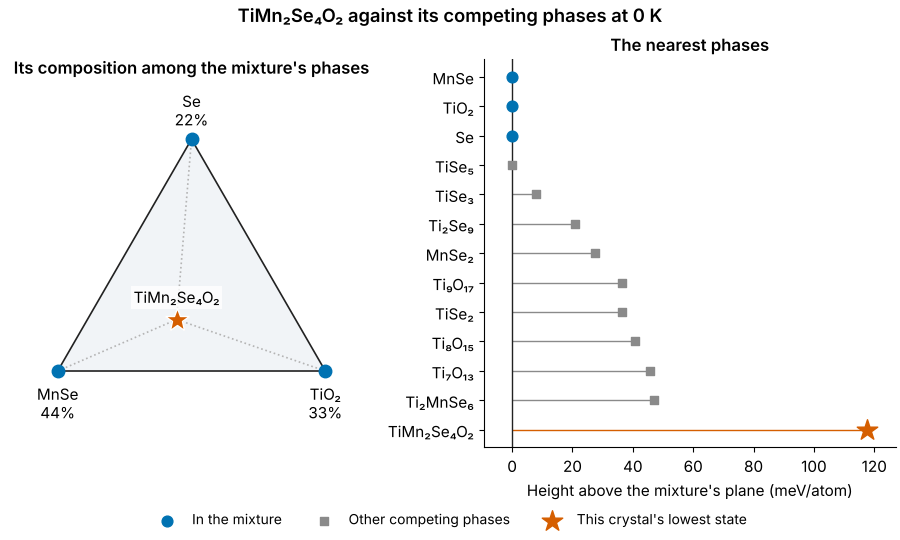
At 0 K the lowest state of TiMn2Se4O2 lies 117.7 meV/atom above the lowest mixture of the competing phases that were tried, which by shares of the atoms is 44% MnSe, 33% TiO2 and 22% Se. On the right, the lowest form of each nearby phase is set against a plane through the mixture's energies. With fewer phases than elements that plane isn't unique, so the other phases' heights depend on its choice.

## The polymorphs against temperature

A polymorph is one ordered structure, or one framework with all its orderings, and states of nearly the same structure count as one. Its free energy is its static energy, with the free energy of its own orderings if it has any, plus harmonic vibrations, which for a framework are interpolated between those of up to three orderings. The symmetry copies of a framework's lowest ordering don't count as entropy in it, though some may remain where its symmetry wasn't found. Polymorphs don't mix: at each temperature the crystal takes the one of lowest free energy. The harmonic estimate flatters floppy frameworks, above all when hot, and knows nothing of melting. Orderings are worked out for only a few frameworks at most, so any other polymorph has no entropy of mixing, and its free energy is an upper bound.

The polymorphs in order of free energy at 300 K, with the space group (at a tolerance of its own, so it can differ from the other tables') and the volume in Å³/atom of the lowest state, and the energy in meV per atom above the products: static, and then the free energy at 100, 300, 600 and 900 K:
S2, P21, 18.01: +118.5; +117.4, +117.2, +117.4, +127.1 (orderings of one framework, which takes in F3)
F1, P21, 18.99: +117.7; +117.7, +118.2, +119.9, +131.0 (orderings of one framework)
F2, P21, 18.32: +119.0; +118.3, +118.5, +119.2, +129.2 (orderings of one framework)
S3, P21, 18.64: +118.9; +118.5, +118.8, +119.9, +130.6
S11, P1, 19.41: +125.4; +124.9, +123.6, +122.6, +131.2
S10, P1, 19.02: +125.2; +124.9, +124.5, +124.6, +134.4
S15, P1, 18.57: +127.3; +126.1, +124.6, +122.8, +130.7
S12, P21/c, 19.10: +126.0; +125.6, +124.7, +124.2, +133.4
S9, P-1, 19.08: +124.7; +124.7, +124.9, +126.0, +136.8
S18, P-1, 18.98: +129.2; +128.1, +126.2, +124.1, +131.6
S14, P21/c, 18.64: +126.5; +126.8, +127.7, +129.8, +141.6
S27, P21, 19.26: +132.1; +129.3, +127.7, +125.4, +132.4
S26, P21/m, 18.80: +132.1; +130.9, +128.7, +125.8, +132.5
S24, P1, 20.46: +131.9; +131.3, +129.0, +126.7, +134.0
S75, P1, 19.68: +138.1; +134.8, +132.2, +128.3, +133.8 (soft modes, so its free energy is rough)
S84, P1, 20.54: +139.0; +135.4, +132.3, +127.8, +132.6 (soft modes, so its free energy is rough)

Would TiMn2Se4O2 split into other compounds? At each temperature in K, its lowest polymorph, that polymorph's free energy in meV per atom above the products', so that it splits where this is positive, and the reaction:
0 (static): S1, +117.7; TiMn2Se4O2 → 2 MnSe + TiO2 + 2 Se
100: S2, +117.4; TiMn2Se4O2 → 2 MnSe + TiO2 + 2 Se
200: S2, +117.2; TiMn2Se4O2 → 2 MnSe + TiO2 + 2 Se
300: S2, +117.2; TiMn2Se4O2 → 2 MnSe + 2 Se + TiO2
450: S2, +117.3; TiMn2Se4O2 → 2 MnSe + 2 Se + TiO2
600: S2, +117.4; TiMn2Se4O2 → 2 MnSe + 2 Se + TiO2
750: S2, +118.6; 4 TiMn2Se4O2 → 8 MnSe + 4 TiO2 + Se8 (gas)
900: S2, +127.1; 4 TiMn2Se4O2 → 8 MnSe + 4 TiO2 + Se8 (gas)

In this potential, at 100, 200, 300, 450 and 600 K TiMn2Se4O2 is unstable, and would split into MnSe, Se and TiO2; at 750 and 900 K it is unstable, and would split into MnSe, TiO2 and Se8 gas. The products are the lowest mixture of the competing phases at each temperature, as ordered harmonic solids or ideal gases at 1 bar. There are no liquids, so a temperature at which a gas appears is rough. They form no solid solutions, which flatters a hot crystal. Nothing here says how fast it would split.

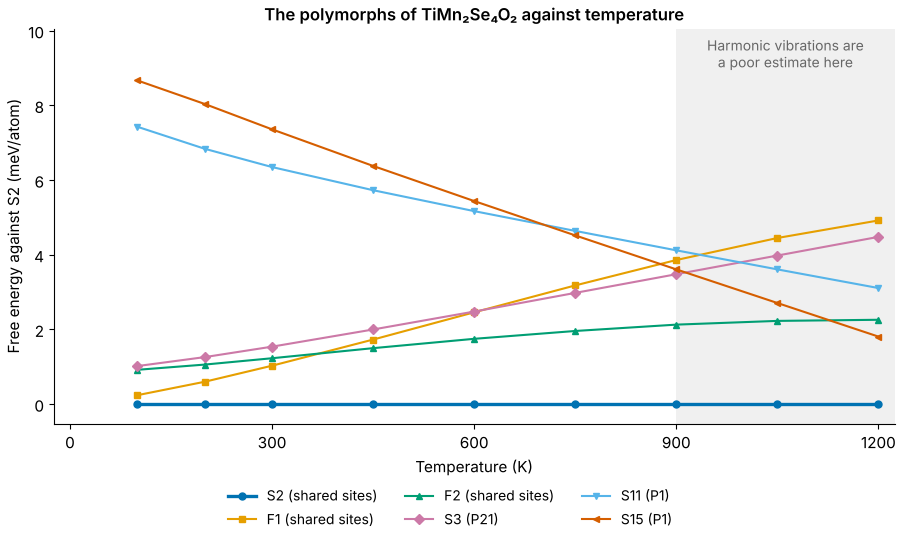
The free energies of the 6 polymorphs that come nearest to the lowest at some temperature up to 900 K, each with harmonic vibrations and any orderings of its own. The lowest is S2 from 100 to 900 K. The next is F1 at 300 K, 1.0 meV/atom higher, and F2 at 900 K, 2.1 meV/atom higher.

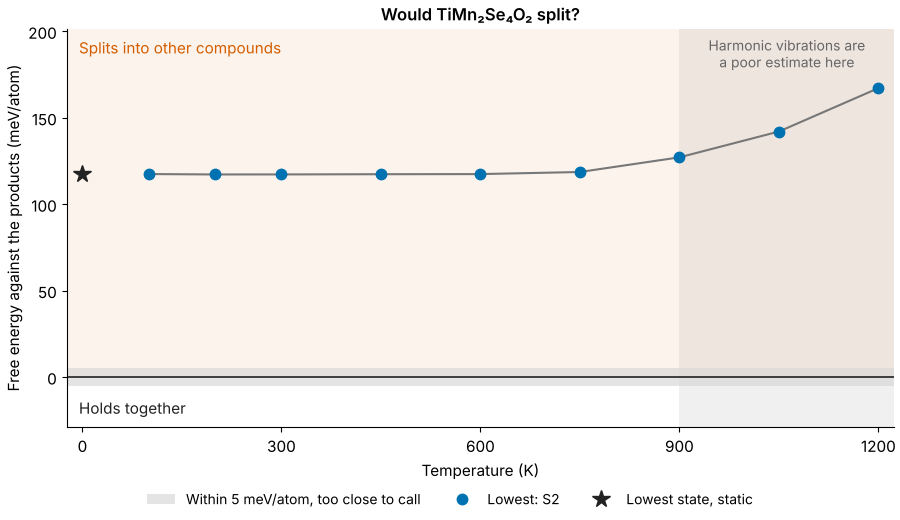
The free energy of the lowest polymorph against the lowest products at each temperature, in the learned potential with harmonic vibrations on both sides. It lies at +117.2 meV/atom at 300 K and +127.1 at 900 K. The products are MnSe, Se and TiO2 at 300 K, and MnSe, TiO2 and Se8 gas at 900 K. By 1200 K they are MnSe, TiO2 and Se2 gas. They form no solid solutions, and nothing is allowed to melt.
